# Thermoelectric transport: K4TlSb6AuO18, polymorph F1-1

The bands are VASP's, in r²SCAN, with a Hubbard U where the polymorph has one.

The nominal charges in K4TlSb6AuO18 are K +1, Tl +1, Sb +5, Au +1 and O -2.

## Thermoelectric transport in K4TlSb6AuO18 (F1-1)

The values are those of state F1-1, which stands for the polymorph. The bands, and any rates of scattering, are those of the calculation of the carriers.

### From the bands alone

The Seebeck coefficient S is the mean entropy that a carrier takes with it, over its charge. It depends on how the time between collisions changes with energy, and not on its size, so with few carriers, all of one kind, the bands nearly settle it. Rigid bands are filled to each doping. Two simple models show how much it hangs on the scattering: one time for all carriers, and a rate in proportion to the density of states, as sound waves give. σ/τ is the conductivity for each second of that one time. A mean S is tr(σS)/tr σ, in which each direction counts by its conductivity, so off-diagonal terms can put it outside the three entries shown. The second model's rate can turn the sign of S, which is that model's doing and no prediction. Where heat excites about as many carriers as the doping gives, electrons and holes cancel in S, which then hangs on the gap and on the ratio of their times.

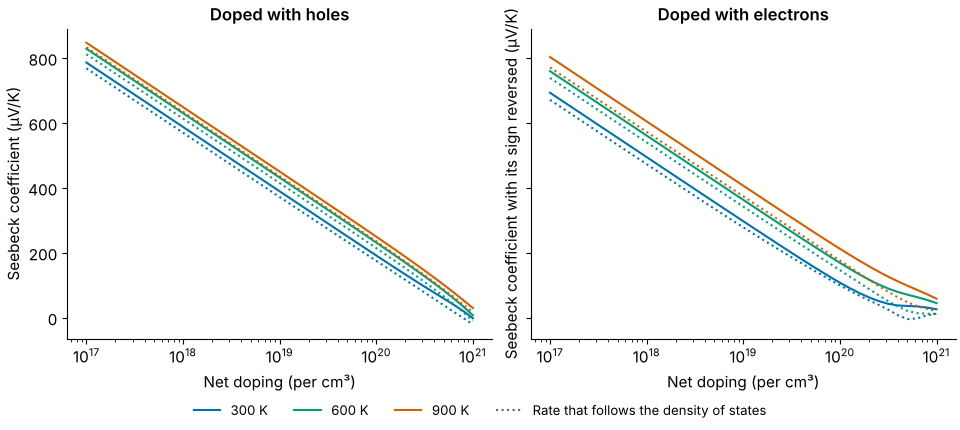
The Seebeck coefficient of K4TlSb6AuO18 (F1-1) from its bands alone, for grains side by side. Solid lines give every carrier the same time between collisions, and dotted ones a rate of scattering in proportion to the density of states.

With holes, BoltzTraP2's sums give the following, with S in μV/K:

| T (K) | Net doping per cm³ | Fermi level into the band (eV) | S xx | S yy | S zz | Mean S | Mean S in the second model | σ/τ (S/(m s)) |
| --- | --- | --- | --- | --- | --- | --- | --- | --- |
| 300 | 10¹⁷ | −0.184 | +788 | +785 | +712 | +786 | +769 | 1.17×10¹⁵ |
| 300 | 3×10¹⁷ | −0.156 | +693 | +690 | +617 | +692 | +674 | 3.52×10¹⁵ |
| 300 | 10¹⁸ | −0.125 | +590 | +587 | +513 | +588 | +570 | 1.17×10¹⁶ |
| 300 | 3×10¹⁸ | −0.096 | +495 | +492 | +419 | +493 | +476 | 3.51×10¹⁶ |
| 300 | 10¹⁹ | −0.064 | +391 | +388 | +315 | +390 | +372 | 1.17×10¹⁷ |
| 300 | 3×10¹⁹ | −0.034 | +297 | +293 | +221 | +295 | +278 | 3.48×10¹⁷ |
| 300 | 10²⁰ | +0.004 | +194 | +189 | +121 | +192 | +175 | 1.13×10¹⁸ |
| 300 | 3×10²⁰ | +0.052 | +103 | +94 | +44 | +100 | +82 | 3.10×10¹⁸ |
| 300 | 10²¹ | +0.150 | +6 | −27 | −12 | −2 | −21 | 6.15×10¹⁸ |
| 600 | 10¹⁷ | −0.412 | +832 | +822 | +782 | +829 | +812 | 8.98×10¹⁴ |
| 600 | 3×10¹⁷ | −0.356 | +738 | +728 | +687 | +734 | +717 | 2.69×10¹⁵ |
| 600 | 10¹⁸ | −0.293 | +634 | +624 | +583 | +631 | +614 | 8.97×10¹⁵ |
| 600 | 3×10¹⁸ | −0.236 | +539 | +529 | +489 | +536 | +519 | 2.69×10¹⁶ |
| 600 | 10¹⁹ | −0.174 | +435 | +425 | +385 | +432 | +415 | 8.94×10¹⁶ |
| 600 | 3×10¹⁹ | −0.115 | +340 | +330 | +291 | +337 | +320 | 2.66×10¹⁷ |
| 600 | 10²⁰ | −0.048 | +235 | +224 | +189 | +232 | +215 | 8.57×10¹⁷ |
| 600 | 3×10²⁰ | +0.025 | +136 | +124 | +101 | +133 | +115 | 2.31×10¹⁸ |
| 600 | 10²¹ | +0.143 | +9 | +1 | +35 | +7 | −9 | 4.54×10¹⁸ |
| 900 | 10¹⁷ | −0.657 | +849 | +845 | +842 | +848 | +833 | 6.73×10¹⁴ |
| 900 | 3×10¹⁷ | −0.572 | +754 | +750 | +748 | +753 | +739 | 2.02×10¹⁵ |
| 900 | 10¹⁸ | −0.478 | +650 | +646 | +644 | +649 | +635 | 6.73×10¹⁵ |
| 900 | 3×10¹⁸ | −0.393 | +555 | +552 | +550 | +554 | +540 | 2.02×10¹⁶ |
| 900 | 10¹⁹ | −0.299 | +452 | +448 | +446 | +450 | +436 | 6.70×10¹⁶ |
| 900 | 3×10¹⁹ | −0.212 | +356 | +353 | +352 | +355 | +341 | 1.99×10¹⁷ |
| 900 | 10²⁰ | −0.114 | +251 | +248 | +252 | +250 | +236 | 6.40×10¹⁷ |
| 900 | 3×10²⁰ | −0.015 | +151 | +149 | +170 | +150 | +136 | 1.72×10¹⁸ |
| 900 | 10²¹ | +0.133 | +23 | +43 | +137 | +30 | +17 | 3.58×10¹⁸ |

With four different tenths of the k-points left out of the fit, the mean S at 300 K and 10¹⁹ holes per cm³ is +389.7, +389.6, +389.5 and +389.6.

With electrons, BoltzTraP2's sums give the following, with S in μV/K:

| T (K) | Net doping per cm³ | Fermi level into the band (eV) | S xx | S yy | S zz | Mean S | Mean S in the second model | σ/τ (S/(m s)) |
| --- | --- | --- | --- | --- | --- | --- | --- | --- |
| 300 | 10¹⁷ | −0.148 | −694 | −694 | −677 | −693 | −671 | 3.56×10¹⁵ |
| 300 | 3×10¹⁷ | −0.120 | −600 | −600 | −582 | −599 | −577 | 1.07×10¹⁶ |
| 300 | 10¹⁸ | −0.088 | −496 | −496 | −479 | −495 | −473 | 3.56×10¹⁶ |
| 300 | 3×10¹⁸ | −0.059 | −401 | −402 | −384 | −401 | −380 | 1.07×10¹⁷ |
| 300 | 10¹⁹ | −0.026 | −298 | −298 | −283 | −297 | −279 | 3.56×10¹⁷ |
| 300 | 3×10¹⁹ | +0.009 | −205 | −205 | −195 | −205 | −190 | 1.06×10¹⁸ |
| 300 | 10²⁰ | +0.065 | −108 | −108 | −114 | −108 | −100 | 3.49×10¹⁸ |
| 300 | 3×10²⁰ | +0.173 | −43 | −44 | −69 | −45 | −29 | 9.75×10¹⁸ |
| 300 | 10²¹ | +0.383 | −27 | −25 | −32 | −26 | −12 | 2.66×10¹⁹ |
| 600 | 10¹⁷ | −0.343 | −759 | −760 | −778 | −760 | −739 | 3.43×10¹⁵ |
| 600 | 3×10¹⁷ | −0.286 | −664 | −665 | −684 | −665 | −644 | 1.03×10¹⁶ |
| 600 | 10¹⁸ | −0.224 | −560 | −561 | −580 | −561 | −541 | 3.43×10¹⁶ |
| 600 | 3×10¹⁸ | −0.166 | −466 | −467 | −486 | −467 | −446 | 1.03×10¹⁷ |
| 600 | 10¹⁹ | −0.102 | −362 | −363 | −383 | −363 | −343 | 3.42×10¹⁷ |
| 600 | 3×10¹⁹ | −0.040 | −268 | −269 | −292 | −269 | −249 | 1.02×10¹⁸ |
| 600 | 10²⁰ | +0.043 | −168 | −169 | −201 | −169 | −147 | 3.35×10¹⁸ |
| 600 | 3×10²⁰ | +0.162 | −91 | −91 | −135 | −93 | −55 | 9.43×10¹⁸ |
| 600 | 10²¹ | +0.375 | −45 | −43 | −55 | −45 | −12 | 2.55×10¹⁹ |
| 900 | 10¹⁷ | −0.556 | −802 | −802 | −841 | −804 | −771 | 3.25×10¹⁵ |
| 900 | 3×10¹⁷ | −0.470 | −707 | −708 | −747 | −709 | −677 | 9.74×10¹⁵ |
| 900 | 10¹⁸ | −0.377 | −603 | −604 | −643 | −605 | −573 | 3.25×10¹⁶ |
| 900 | 3×10¹⁸ | −0.291 | −509 | −509 | −548 | −511 | −478 | 9.73×10¹⁶ |
| 900 | 10¹⁹ | −0.196 | −405 | −406 | −445 | −407 | −374 | 3.24×10¹⁷ |
| 900 | 3×10¹⁹ | −0.106 | −311 | −312 | −352 | −313 | −280 | 9.66×10¹⁷ |
| 900 | 10²⁰ | +0.005 | −211 | −211 | −254 | −213 | −176 | 3.16×10¹⁸ |
| 900 | 3×10²⁰ | +0.139 | −128 | −128 | −171 | −130 | −84 | 8.92×10¹⁸ |
| 900 | 10²¹ | +0.362 | −59 | −57 | −71 | −59 | −21 | 2.39×10¹⁹ |

With four different tenths of the k-points left out of the fit, the mean S at 300 K and 10¹⁹ electrons per cm³ is −297.9, −297.5, −297.6 and −297.6.

### Limits

The error bar on a Seebeck coefficient from the bands alone is its largest change when a tenth of the k-points is left out of the fit. That covers the sampling alone, and not the functional or the model. Along [1 1 2] the holes' mass is over 3, so their motion that way would be by hopping, and band transport's values along it aren't to be believed. Along [1 1 2] the electrons' mass is over 3, so their motion that way would be by hopping, and band transport's values along it aren't to be believed. Spin–orbit coupling is left out of F1-1, though heavy elements make up much of a band edge in the run that relaxed the cell, so that side's mass is uncertain. No power factor is given. It would need the static permittivity and the elastic constants of this cell from DFT. The bands are taken as rigid, and as they are at 0 K. Whether the crystal can be doped so far, or survives these temperatures, isn't decided here.
